# Permittivity and Born charges: MgAlAt5, polymorph S5

The nominal charges in MgAlAt5 are Mg +2, Al +3 and At -1.

## The electrons' response

A steady field polarises the electrons while the nuclei stay where they are. Density-functional perturbation theory gives that response, local fields included, here in r²SCAN in our DFT code, starting from a mesh of 4×3×2 k-points. The cell is the one that was relaxed for the vibrations, in r²SCAN+rVV10, and the axes are its Cartesian ones. The gap in this run is 1.86 eV.

It printed the following, with the sites numbered from 0 in the order Mg1, Mg2, Mg3, Mg4, Al1, Al2, Al3, Al4, At1, At2, At3, At4, At5, At6, At7, At8, At9, At10, At11, At12, At13, At14, At15, At16, At17, At18, At19, At20.

```
  ε∞ (high-frequency dielectric tensor):
        4.809175     0.000683     0.008134
        0.000683     4.682377    -0.000606
        0.008134    -0.000606     4.466312
  Born effective charges Z* (e; rows j = field, columns β = displacement):
    site 0:
         2.55736    0.00637    0.01584
        -0.04345    2.57107    0.00711
         0.00464    0.01734    1.69233
    site 1:
         2.59444   -0.00287    0.01029
         0.02413    2.62915    0.00698
         0.00913   -0.01517    1.69953
    site 2:
         2.57609    0.00825    0.01327
         0.02016    2.59973   -0.00678
         0.00721    0.00198    1.69562
    site 3:
         2.57609    0.00825    0.01327
         0.02016    2.59973   -0.00678
         0.00721    0.00198    1.69562
    site 4:
         2.51872    0.40311    0.06618
        -0.31007    2.31900    0.07940
         0.06047   -0.10884    2.12742
    site 5:
         2.51872    0.40311    0.06618
        -0.31007    2.31900    0.07940
         0.06047   -0.10884    2.12742
    site 6:
         2.52092   -0.40046    0.06670
         0.31830    2.31811   -0.08320
         0.06082    0.10214    2.12472
    site 7:
         2.52092   -0.40046    0.06670
         0.31830    2.31811   -0.08320
         0.06082    0.10214    2.12472
    site 8:
        -0.26997   -0.04221   -0.05908
        -0.02206   -0.22917   -0.05403
        -0.05211   -0.00715   -1.16245
    site 9:
        -0.77801    0.19549   -0.17623
         0.33867   -1.25213    0.41680
        -0.17384    0.33427   -0.61736
    site 10:
        -1.28490   -0.02960   -0.02754
        -0.02045   -1.27863    0.04210
        -0.02972    0.03802   -0.84116
    site 11:
        -1.28141    0.01501   -0.02706
         0.00896   -1.28929   -0.04718
        -0.02388   -0.03417   -0.82833
    site 12:
        -0.77801    0.19549   -0.17623
         0.33867   -1.25213    0.41680
        -0.17384    0.33427   -0.61736
    site 13:
        -1.28141    0.01501   -0.02706
         0.00896   -1.28929   -0.04718
        -0.02388   -0.03417   -0.82833
    site 14:
        -0.26997   -0.04221   -0.05908
        -0.02206   -0.22917   -0.05403
        -0.05211   -0.00715   -1.16245
    site 15:
        -1.48115   -0.63666    0.16097
        -0.55945   -0.85124   -0.29140
         0.16449   -0.28307   -0.33021
    site 16:
        -0.76913   -0.20521   -0.17406
        -0.35041   -1.24068   -0.41219
        -0.17575   -0.33367   -0.61005
    site 17:
        -1.28490   -0.02960   -0.02754
        -0.02045   -1.27863    0.04210
        -0.02972    0.03802   -0.84116
    site 18:
        -0.27126    0.04134   -0.05990
         0.01935   -0.22842    0.05009
        -0.05445    0.00615   -1.16069
    site 19:
        -1.48077    0.63966    0.15587
         0.56111   -0.85512    0.28504
         0.15945    0.28007   -0.33202
    site 20:
        -1.28903   -0.01388    0.02369
        -0.00740   -1.30177    0.03651
         0.02297    0.02327   -0.88796
    site 21:
        -1.28600    0.02341    0.02413
         0.01296   -1.31051   -0.02220
         0.02747   -0.02008   -0.87347
    site 22:
        -1.48077    0.63966    0.15587
         0.56111   -0.85512    0.28504
         0.15945    0.28007   -0.33202
    site 23:
        -1.28600    0.02341    0.02413
         0.01296   -1.31051   -0.02220
         0.02747   -0.02008   -0.87347
    site 24:
        -0.27126    0.04134   -0.05990
         0.01935   -0.22842    0.05009
        -0.05445    0.00615   -1.16069
    site 25:
        -0.76913   -0.20521   -0.17406
        -0.35041   -1.24068   -0.41219
        -0.17575   -0.33367   -0.61005
    site 26:
        -1.48115   -0.63666    0.16097
        -0.55945   -0.85124   -0.29140
         0.16449   -0.28307   -0.33021
    site 27:
        -1.28903   -0.01388    0.02369
        -0.00740   -1.30177    0.03651
         0.02297    0.02327   -0.88796
  Z* charge neutrality: 2.045e-1 e pre-enforcement
  solved inside a basis spanned on kpoints, on 8×6×4 k-points, taken by the longest dipole's decay: ε∞ is read to err by 2.5e-2, Z* by 1.6e-1 e
```

From the change between its meshes, our DFT code puts the error of ε∞ at 0.025 and that of the charges at 0.16 e.

The principal values of the electronic permittivity ε∞ are 4.466, 4.682 and 4.809, with a mean of 4.653. Their square roots, 2.113, 2.164 and 2.193, are the refractive indices well below the gap and above the vibrations.

## Born charges

A Born charge Z*(αβ) is the dipole along α that appears for each Å that the atom moves along β, which is also the force along β in a field along α. The charges have to sum to zero over the cell. Our DFT code's raw ones missed that by 0.2 e, which it took off itself. The printed tensors come to the following in e, for one atom of each site:

| Site | Atoms | Mean | Principal values of the symmetric part |
| --- | --- | --- | --- |
| Mg1 | 1 | 2.274 | 1.69 2.54 2.58 |
| Mg2 | 1 | 2.308 | 1.70 2.59 2.63 |
| Mg3 | 2 | 2.290 | 1.70 2.57 2.61 |
| Al1 | 2 | 2.322 | 2.12 2.31 2.54 |
| Al3 | 2 | 2.321 | 2.11 2.31 2.54 |
| At1 | 2 | -0.554 | -1.17 -0.28 -0.21 |
| At2 | 2 | -0.882 | -1.56 -0.66 -0.43 |
| At3 | 2 | -1.135 | -1.31 -1.26 -0.84 |
| At4 | 2 | -1.133 | -1.30 -1.28 -0.82 |
| At8 | 2 | -0.888 | -1.84 -0.75 -0.07 |
| At9 | 2 | -0.873 | -1.55 -0.64 -0.43 |
| At11 | 2 | -0.553 | -1.17 -0.28 -0.21 |
| At12 | 2 | -0.889 | -1.85 -0.74 -0.08 |
| At13 | 2 | -1.160 | -1.31 -1.28 -0.88 |
| At14 | 2 | -1.157 | -1.32 -1.28 -0.87 |

The mean Born charges are +2.29 on Mg (nominally +2), +2.32 on Al (nominally +3) and -0.92 on At (nominally -1). A Born charge differs from the ion's own charge because electrons shift along the bonds as their lengths change. The nominal charges are only those assumed for the formula, and needn't be the ions' own.

## The lattice's part

In a slow field the ions move too, along the modes that were calculated for the vibrations at Γ. A mode with the mass-weighted eigenvector e has the dipole p(α) = Σ Z*(αβ) e(β)/√m, summed over the atoms, and adds 4π(e²/4πε₀) p(α) p(β)/(V ω²) to the permittivity, where e²/4πε₀ = 14.400 eV Å.

For the mode that adds most, at 161 cm⁻¹ (Au), |p|² is 1.00436 e²/amu, ω² is 0.09486 eV/Å²/amu and V is 1146.61 Å³. So it adds 4π × 14.400 × 1.00436/(1146.61 × 0.09486) = 1.671 to the trace, or 0.557 to the mean. All the real modes that carry a dipole follow.

| cm⁻¹ | Symmetry | Dipole p (e/√amu) | Δε xx | yy | zz | yz | xz | xy | Mean |
| --- | --- | --- | --- | --- | --- | --- | --- | --- | --- |
| 12.1 | Au | 0.0081 -0.0003 0.0035 | 0.019 | 0.000 | 0.004 | 0.000 | 0.008 | -0.001 | 0.008 |
| 12.9 | Au | -0.0009 -0.0076 -0.0006 | 0.000 | 0.015 | 0.000 | 0.001 | 0.000 | 0.002 | 0.005 |
| 21.6 | Au | 0.0002 0.0009 0.0012 | 0.000 | 0.000 | 0.000 | 0.000 | 0.000 | 0.000 | 0.000 |
| 22.3 | Au | 0.0057 0.0007 -0.0157 | 0.003 | 0.000 | 0.021 | -0.001 | -0.008 | 0.000 | 0.008 |
| 26.8 | Au | 0.0046 -0.0002 0.0091 | 0.001 | 0.000 | 0.005 | 0.000 | 0.003 | 0.000 | 0.002 |
| 29.3 | Au | -0.0376 0.0000 -0.0154 | 0.071 | 0.000 | 0.012 | 0.000 | 0.029 | 0.000 | 0.028 |
| 30.2 | Au | -0.0008 -0.0060 -0.0001 | 0.000 | 0.002 | 0.000 | 0.000 | 0.000 | 0.000 | 0.001 |
| 40.1 | Au | 0.0048 -0.0035 -0.0028 | 0.001 | 0.000 | 0.000 | 0.000 | 0.000 | 0.000 | 0.000 |
| 40.9 | Au | -0.0484 -0.0022 0.0288 | 0.060 | 0.000 | 0.021 | -0.002 | -0.036 | 0.003 | 0.027 |
| 42.1 | Au | 0.0313 0.0037 -0.0172 | 0.024 | 0.000 | 0.007 | -0.002 | -0.013 | 0.003 | 0.010 |
| 43.4 | Au | -0.0032 0.0296 0.0016 | 0.000 | 0.020 | 0.000 | 0.001 | 0.000 | -0.002 | 0.007 |
| 46.2 | Au | 0.0112 0.0003 -0.0006 | 0.003 | 0.000 | 0.000 | 0.000 | 0.000 | 0.000 | 0.001 |
| 47.5 | Au | -0.0004 -0.0101 0.0002 | 0.000 | 0.002 | 0.000 | 0.000 | 0.000 | 0.000 | 0.001 |
| 49.1 | Au | -0.0006 0.0098 0.0002 | 0.000 | 0.002 | 0.000 | 0.000 | 0.000 | 0.000 | 0.001 |
| 50.5 | Au | -0.0518 -0.0021 0.0264 | 0.045 | 0.000 | 0.012 | -0.001 | -0.023 | 0.002 | 0.019 |
| 52.2 | Au | 0.0004 -0.0359 0.0004 | 0.000 | 0.020 | 0.000 | 0.000 | 0.000 | 0.000 | 0.007 |
| 55.0 | Au | -0.0264 0.0068 0.0068 | 0.010 | 0.001 | 0.001 | 0.001 | -0.003 | -0.003 | 0.004 |
| 56.4 | Au | 0.0005 0.0257 0.0047 | 0.000 | 0.009 | 0.000 | 0.002 | 0.000 | 0.000 | 0.003 |
| 58.7 | Au | -0.0308 0.0072 0.0006 | 0.012 | 0.001 | 0.000 | 0.000 | 0.000 | -0.003 | 0.004 |
| 60.0 | Au | 0.0900 0.0033 0.0342 | 0.097 | 0.000 | 0.014 | 0.001 | 0.037 | 0.004 | 0.037 |
| 63.2 | Au | -0.0014 0.0045 -0.0057 | 0.000 | 0.000 | 0.000 | 0.000 | 0.000 | 0.000 | 0.000 |
| 63.8 | Au | -0.0106 -0.0020 -0.0102 | 0.001 | 0.000 | 0.001 | 0.000 | 0.001 | 0.000 | 0.001 |
| 67.7 | Au | 0.0005 -0.0083 -0.0004 | 0.000 | 0.001 | 0.000 | 0.000 | 0.000 | 0.000 | 0.000 |
| 71.5 | Au | -0.0004 -0.0271 0.0012 | 0.000 | 0.006 | 0.000 | 0.000 | 0.000 | 0.000 | 0.002 |
| 74.8 | Au | -0.0141 0.0034 0.0072 | 0.002 | 0.000 | 0.000 | 0.000 | -0.001 | 0.000 | 0.001 |
| 101.1 | Au | -0.0067 -0.0007 -0.0453 | 0.000 | 0.000 | 0.009 | 0.000 | 0.001 | 0.000 | 0.003 |
| 103.9 | Au | 0.0001 0.0633 -0.0007 | 0.000 | 0.016 | 0.000 | 0.000 | 0.000 | 0.000 | 0.005 |
| 147.3 | Au | -0.0255 -0.4727 0.0031 | 0.001 | 0.442 | 0.000 | -0.003 | 0.000 | 0.024 | 0.148 |
| 154.6 | Au | 0.1091 0.7306 -0.0077 | 0.021 | 0.959 | 0.000 | -0.010 | -0.002 | 0.143 | 0.327 |
| 158.3 | Au | 0.3734 -0.5731 -0.0163 | 0.239 | 0.562 | 0.000 | 0.016 | -0.010 | -0.366 | 0.267 |
| 160.6 | Au | -0.9962 -0.1061 0.0244 | 1.651 | 0.019 | 0.001 | -0.004 | -0.040 | 0.176 | 0.557 |
| 161.0 | Au | -0.0685 -0.2833 0.0013 | 0.008 | 0.133 | 0.000 | -0.001 | 0.000 | 0.032 | 0.047 |
| 186.0 | Au | -0.0750 -0.0144 0.0022 | 0.007 | 0.000 | 0.000 | 0.000 | 0.000 | 0.001 | 0.002 |
| 187.8 | Au | -0.9493 -0.0017 -0.0251 | 1.097 | 0.000 | 0.001 | 0.000 | 0.029 | 0.002 | 0.366 |
| 204.1 | Au | -0.0352 -0.0062 -0.0314 | 0.001 | 0.000 | 0.001 | 0.000 | 0.001 | 0.000 | 0.001 |
| 234.0 | Au | -0.0030 0.0031 -0.0052 | 0.000 | 0.000 | 0.000 | 0.000 | 0.000 | 0.000 | 0.000 |
| 256.6 | Au | 0.0004 -0.1507 -0.0081 | 0.000 | 0.015 | 0.000 | 0.001 | 0.000 | 0.000 | 0.005 |
| 258.2 | Au | 0.0281 0.0002 0.7715 | 0.001 | 0.000 | 0.383 | 0.000 | 0.014 | 0.000 | 0.128 |
| 266.4 | Au | 0.0003 -0.8388 0.0015 | 0.000 | 0.425 | 0.000 | -0.001 | 0.000 | 0.000 | 0.142 |
| 291.7 | Au | -0.3136 -0.0027 0.1481 | 0.050 | 0.000 | 0.011 | 0.000 | -0.023 | 0.000 | 0.020 |
| 369.6 | Au | -0.0002 -0.3673 0.0050 | 0.000 | 0.042 | 0.000 | -0.001 | 0.000 | 0.000 | 0.014 |
| 387.1 | Au | 0.1048 0.0017 0.7667 | 0.003 | 0.000 | 0.168 | 0.000 | 0.023 | 0.000 | 0.057 |

With ε∞, the static permittivity is:

```
 8.235   0.018  -0.005
 0.018   7.375  -0.002
-0.005  -0.002   5.140
```

Its principal values are 5.14, 7.37 and 8.24, with a mean of 6.92, of which the lattice gives 33%. It is the value at fixed cell shape, harmonic and at 0 K.

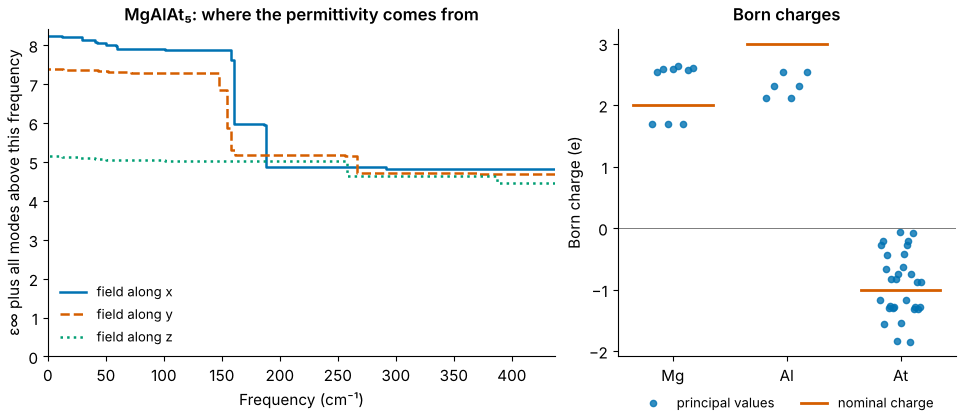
Left: the diagonal entries of the permittivity of polymorph S5 of MgAlAt5, as ε∞ plus what each real polar mode adds, summed from the highest mode down, so that they reach the static values at zero frequency. Right: the three principal values of the Born charge of each site, by element.

## Longitudinal modes

A long longitudinal wave of polarisation carries its own field, which stiffens it. For a wave along the unit vector q, the dynamical matrix gains 4π(e²/4πε₀) (q·p)(q·p)′/(V q·ε∞·q) between any two polar modes. The table has the polar modes' frequencies in cm⁻¹, in order, without that field and for waves along each axis. A row needn't be one mode throughout, since the field mixes them.

| No field | q along x | q along y | q along z |
| --- | --- | --- | --- |
| 12.1 | 12.2 | 12.1 | 12.2 |
| 12.9 | 12.9 | 12.9 | 12.9 |
| 21.6 | 21.6 | 21.6 | 21.6 |
| 22.3 | 22.3 | 22.3 | 22.4 |
| 26.8 | 26.8 | 26.8 | 26.8 |
| 29.3 | 29.4 | 29.3 | 29.4 |
| 30.2 | 30.2 | 30.2 | 30.2 |
| 40.1 | 40.1 | 40.1 | 40.1 |
| 40.9 | 41.1 | 40.9 | 41.0 |
| 42.1 | 42.2 | 42.1 | 42.1 |
| 43.4 | 43.4 | 43.4 | 43.4 |
| 46.2 | 46.2 | 46.2 | 46.2 |
| 47.5 | 47.5 | 47.5 | 47.5 |
| 49.1 | 49.1 | 49.1 | 49.1 |
| 50.5 | 50.6 | 50.5 | 50.5 |
| 52.2 | 52.2 | 52.3 | 52.2 |
| 55.0 | 55.0 | 55.0 | 55.0 |
| 56.4 | 56.4 | 56.4 | 56.4 |
| 58.7 | 58.7 | 58.7 | 58.7 |
| 60.0 | 60.3 | 60.0 | 60.1 |
| 63.2 | 63.2 | 63.2 | 63.2 |
| 63.8 | 63.8 | 63.8 | 63.8 |
| 67.7 | 67.7 | 67.7 | 67.7 |
| 71.5 | 71.5 | 71.5 | 71.5 |
| 74.8 | 74.8 | 74.8 | 74.8 |
| 101.1 | 101.1 | 101.1 | 101.2 |
| 103.9 | 103.9 | 104.0 | 103.9 |
| 147.3 | 147.4 | 148.7 | 147.3 |
| 154.6 | 154.6 | 156.8 | 154.6 |
| 158.3 | 158.6 | 160.5 | 158.4 |
| 160.6 | 161.0 | 160.7 | 160.6 |
| 161.0 | 172.7 | 182.2 | 161.0 |
| 186.0 | 186.0 | 186.0 | 186.0 |
| 187.8 | 204.0 | 187.8 | 187.8 |
| 204.1 | 221.7 | 204.1 | 204.1 |
| 234.0 | 234.0 | 234.0 | 234.0 |
| 256.6 | 256.6 | 256.8 | 256.6 |
| 258.2 | 258.2 | 258.2 | 266.4 |
| 266.4 | 266.4 | 281.0 | 268.2 |
| 291.7 | 293.9 | 291.7 | 292.2 |
| 369.6 | 369.6 | 371.7 | 369.6 |
| 387.1 | 387.2 | 387.1 | 394.8 |

The Lyddane–Sachs–Teller relation checks the bookkeeping: the product of the squared frequencies with the field, over that without it, has to equal ε(0)/ε∞ along q. Along x the product is 1.712, and 8.235/4.809 = 1.712. Along y the product is 1.575, and 7.375/4.682 = 1.575. Along z the product is 1.151, and 5.140/4.466 = 1.151.

Over all directions the highest polar vibration reaches 395 cm⁻¹, against 387 without the field.

## Error bars

The mean of ε∞ is 4.65 ± 0.03. Worked out again, it changes by 0.025 with ε∞ raised by the program's estimate of its error.

The mean static permittivity is 6.92 ± 0.29. Worked out again, it changes by 0.003 with every frequency raised by 0.03%, as the tests moved the first frozen mode, with its noise added in quadrature; by 0.284 with the Born charges raised by the program's estimate of their error; by 0.025 with ε∞ raised by the program's estimate of its error. In quadrature those give 0.285.

The error bars are numerical, and rounded up. They leave out the functional's own error, which is usually the larger, and all effects of temperature.

```
Our DFT code, r²SCAN, ε∞ and the Born charges: 28 atoms (P-1 at rest), 4×3×2 k-points, 500 eV, 19.3 min on one NVIDIA H100 GPU
```

## Limits

The static value is harmonic, at 0 K and fixed cell shape, and leaves out any conduction by ions or electrons. The gap in r²SCAN is 1.86 eV. Such functionals usually make gaps too narrow, which makes ε∞ too high.
